# Isotope shifts of the vibrations: Cs15Na3Nb2V2AsPO24, polymorph F2

The nominal charges in Cs15Na3Nb2V2AsPO24 are Cs +1, Na +1, Nb +5, V +5, As +5, P +5 and O -2.

## Ordering F2-1 (P1)

It stands for 44% of the polymorph at 300 K. Its modes are its own, so what follows isn't averaged with other orderings.

The modes are from r²SCAN+rVV10, in our DFT code.

Changing an isotope changes the masses and leaves the force constants alone, so the shifts show which atoms each line belongs to. The dynamical matrix was built again from the force constants that were calculated for the vibrations at Γ, with each of the elements below in turn given another mass, and modes were paired by the overlap of their eigenvectors. A star marks a pair whose squared overlap is under 0.7, where the new mass mixes neighbouring modes and the shift means little. The masses are physical constants.

| Element | Usual mass (amu) | Substituted mass (amu) |
| --- | --- | --- |
| O | 15.999 | 17.999 |

| cm⁻¹ | Symmetry | O's share (%), and shift with ¹⁸O (cm⁻¹) |
| --- | --- | --- |
| 27.7 | A | 20, -0.35 |
| 34.3 | A | 14, -0.30 |
| 38.0 | A | 15, -0.36 |
| 39.5 | A | 12, -0.30 |
| 40.8 | A | 16, -0.42 |
| 41.8 | A | 13, -0.31 |
| 44.2 | A | 11, -0.31 |
| 45.6 | A | 7, -0.19 |
| 45.9 | A | 4, -0.12 |
| 47.2 | A | 5, -0.16 |
| 48.8 | A | 7, -0.22 |
| 49.8 | A | 8, -0.25 |
| 50.5 | A | 14, -0.45 |
| 52.3 | A | 10, -0.36 |
| 53.3 | A | 19, -0.62 |
| 55.3 | A | 10, -0.46 |
| 56.0 | A | 6, -0.25 |
| 56.6 | A | 17, -0.62 |
| 58.0 | A | 21, -0.63 |
| 59.1 | A | 12, -0.47 |
| 60.3 | A | 7, -0.26 |
| 60.9 | A | 13, -0.50 |
| 62.6 | A | 10, -0.50 |
| 63.3 | A | 13, -0.41 |
| 63.8 | A | 6, -0.22 |
| 64.8 | A | 8, -0.25 |
| 65.1 | A | 18, -0.81 |
| 66.1 | A | 10, -0.39 |
| 66.8 | A | 8, -0.30 |
| 67.6 | A | 7, -0.30 |
| 69.3 | A | 14, -0.55 |
| 70.6 | A | 13, -0.56 |
| 71.8 | A | 15, -0.64 |
| 72.8 | A | 10, -0.42 |
| 74.1 | A | 13, -0.59 |
| 75.3 | A | 10, -0.54 |
| 76.8 | A | 28, -1.20 |
| 78.1 | A | 15, -0.68 |
| 78.7 | A | 10, -0.44 |
| 80.2 | A | 16, -0.76 |
| 81.2 | A | 18, -0.89 |
| 85.1 | A | 9, -0.50 |
| 87.6 | A | 9, -0.52 |
| 88.5 | A | 16, -0.96 |
| 92.5 | A | 33, -1.81 |
| 93.5 | A | 36, -1.97 |
| 95.2 | A | 33, -1.84 |
| 97.8 | A | 53, -2.93 |
| 102.0 | A | 42, -2.91* |
| 102.8 | A | 48, -2.45* |
| 105.0 | A | 65, -3.91 |
| 107.3 | A | 47, -3.03 |
| 109.6 | A | 40, -2.85 |
| 111.3 | A | 46, -2.97 |
| 112.7 | A | 56, -3.65 |
| 114.9 | A | 54, -3.73 |
| 115.5 | A | 52, -3.41 |
| 116.5 | A | 46, -3.05 |
| 122.3 | A | 66, -4.66 |
| 124.5 | A | 62, -4.51 |
| 125.3 | A | 54, -4.68* |
| 125.5 | A | 56, -3.57* |
| 127.9 | A | 59, -4.27 |
| 129.9 | A | 54, -4.09 |
| 134.1 | A | 71, -5.42 |
| 134.9 | A | 73, -5.66 |
| 138.3 | A | 73, -5.83 |
| 139.6 | A | 67, -5.36 |
| 142.4 | A | 73, -5.85 |
| 144.3 | A | 73, -6.15 |
| 145.8 | A | 68, -5.83 |
| 147.9 | A | 73, -6.00 |
| 151.3 | A | 70, -5.98 |
| 157.3 | A | 80, -7.79 |
| 159.6 | A | 76, -6.42 |
| 167.7 | A | 65, -6.40 |
| 174.1 | A | 76, -7.76 |
| 179.7 | A | 57, -6.68 |
| 184.6 | A | 15, -1.44 |
| 191.0 | A | 47, -4.09 |
| 200.4 | A | 15, -1.65 |
| 203.1 | A | 18, -2.01 |
| 208.8 | A | 8, -0.97 |
| 221.6 | A | 14, -1.73 |
| 228.4 | A | 14, -2.01 |
| 239.4 | A | 19, -2.72 |
| 252.9 | A | 25, -3.85 |
| 278.6 | A | 92, -14.83 |
| 282.2 | A | 95, -15.35 |
| 284.7 | A | 94, -15.22 |
| 290.9 | A | 84, -14.08 |
| 293.4 | A | 82, -13.79 |
| 295.7 | A | 88, -14.76 |
| 301.3 | A | 92, -15.91 |
| 302.4 | A | 90, -15.20 |
| 306.3 | A | 83, -14.37 |
| 314.1 | A | 84, -15.11 |
| 318.8 | A | 95, -17.42 |
| 320.0 | A | 82, -14.65 |
| 329.2 | A | 97, -18.22 |
| 334.5 | A | 98, -18.85 |
| 335.2 | A | 94, -18.04 |
| 343.5 | A | 96, -18.97 |
| 355.6 | A | 79, -16.14 |
| 364.7 | A | 78, -16.30 |
| 366.9 | A | 81, -16.94 |
| 371.5 | A | 77, -16.44 |
| 379.0 | A | 79, -17.23 |
| 382.9 | A | 79, -17.36 |
| 384.5 | A | 81, -17.65 |
| 387.8 | A | 79, -17.81 |
| 395.0 | A | 98, -21.91 |
| 410.0 | A | 79, -18.76 |
| 416.8 | A | 98, -23.24 |
| 544.7 | A | 78, -24.52 |
| 549.6 | A | 78, -24.88 |
| 558.5 | A | 78, -25.26 |
| 722.3 | A | 79, -32.20 |
| 725.3 | A | 78, -32.18 |
| 725.8 | A | 79, -32.39 |
| 733.9 | A | 79, -32.96 |
| 740.5 | A | 79, -33.21 |
| 743.5 | A | 79, -33.30 |
| 771.6 | A | 79, -35.45 |
| 788.9 | A | 83, -39.97* |
| 792.3 | A | 80, -35.94* |
| 801.4 | A | 79, -34.51* |
| 803.6 | A | 65, -29.28* |
| 806.1 | A | 72, -33.53* |
| 809.4 | A | 69, -30.39* |
| 820.5 | A | 70, -28.55* |
| 822.6 | A | 74, -27.94* |
| 826.0 | A | 93, -47.81* |
| 829.4 | A | 96, -47.98* |
| 832.9 | A | 94, -48.35* |
| 834.7 | A | 94, -46.46* |
| 846.0 | A | 78, -35.00 |
| 902.3 | A | 100, -51.52 |
| 984.4 | A | 55, -30.40 |
| 998.7 | A | 54, -30.26 |
| 1000.1 | A | 55, -30.55 |

For a small change of mass, or a mode that the element dominates, and unless the mode mixes with a near one of its own symmetry, a shift is close to ω[√(1 − s(1 − m/m′)) − 1], where m and m′ are the two masses and s is the element's share of the kinetic energy. That is exact for a diatomic molecule, and for any mode to first order in the change of mass. For the mode at 902 cm⁻¹ (A) with ¹⁸O that is 902.3 × [√(1 − 0.998 × 0.1111) − 1] = -51.50 cm⁻¹, against -51.52 from the whole matrix. The shifts are harmonic, and leave out the change of volume and the disorder of a mixture of isotopes.

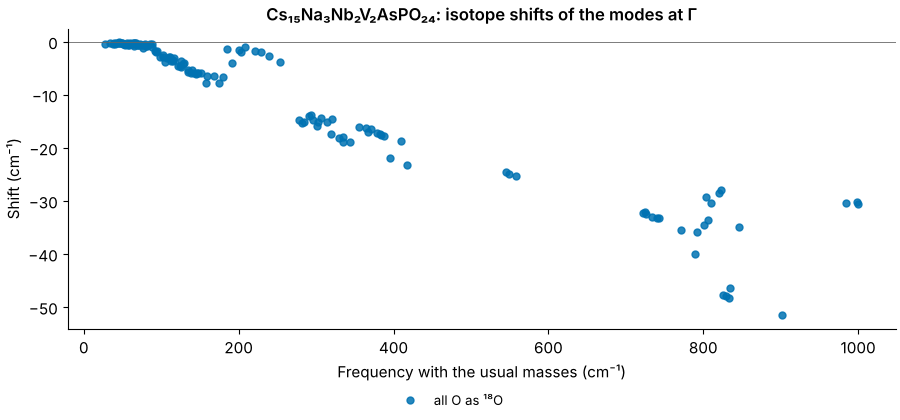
How far each real mode at Γ of ordering F2-1 (P1) moves when all atoms of one element are given another isotope's mass.

## Ordering F2-16 (P1)

It stands for 30% of the polymorph at 300 K. Its modes are its own, so what follows isn't averaged with other orderings.

The modes are from r²SCAN+rVV10, in our DFT code.

Changing an isotope changes the masses and leaves the force constants alone, so the shifts show which atoms each line belongs to. The dynamical matrix was built again from the force constants that were calculated for the vibrations at Γ, with each of the elements below in turn given another mass, and modes were paired by the overlap of their eigenvectors. A star marks a pair whose squared overlap is under 0.7, where the new mass mixes neighbouring modes and the shift means little. The masses are physical constants.

| Element | Usual mass (amu) | Substituted mass (amu) |
| --- | --- | --- |
| O | 15.999 | 17.999 |

| cm⁻¹ | Symmetry | O's share (%), and shift with ¹⁸O (cm⁻¹) |
| --- | --- | --- |
| 28.1 | A | 20, -0.35 |
| 34.6 | A | 14, -0.30 |
| 38.9 | A | 13, -0.33 |
| 39.6 | A | 11, -0.28 |
| 40.2 | A | 19, -0.49 |
| 40.9 | A | 9, -0.22 |
| 43.8 | A | 11, -0.31 |
| 45.5 | A | 7, -0.19 |
| 46.4 | A | 4, -0.11 |
| 47.7 | A | 5, -0.16 |
| 49.2 | A | 8, -0.24 |
| 49.9 | A | 5, -0.16 |
| 50.8 | A | 13, -0.45 |
| 51.9 | A | 10, -0.36 |
| 53.1 | A | 17, -0.54 |
| 55.1 | A | 7, -0.24 |
| 55.6 | A | 6, -0.21 |
| 55.7 | A | 22, -0.82 |
| 58.8 | A | 13, -0.48 |
| 59.9 | A | 17, -0.62 |
| 60.6 | A | 10, -0.42 |
| 61.2 | A | 15, -0.53 |
| 62.4 | A | 20, -0.79 |
| 62.8 | A | 6, -0.20 |
| 63.6 | A | 8, -0.28 |
| 64.9 | A | 8, -0.39* |
| 65.5 | A | 21, -0.76* |
| 66.4 | A | 8, -0.33 |
| 66.9 | A | 5, -0.22 |
| 67.5 | A | 11, -0.47 |
| 69.2 | A | 12, -0.45 |
| 71.1 | A | 12, -0.52 |
| 71.7 | A | 11, -0.49 |
| 73.4 | A | 9, -0.46 |
| 74.3 | A | 14, -0.68 |
| 75.7 | A | 12, -0.56 |
| 77.3 | A | 27, -1.15 |
| 78.4 | A | 12, -0.76 |
| 78.9 | A | 12, -0.50 |
| 79.8 | A | 16, -0.71 |
| 82.5 | A | 26, -1.22 |
| 85.2 | A | 14, -0.70 |
| 87.5 | A | 12, -0.72 |
| 88.8 | A | 10, -0.54 |
| 92.3 | A | 33, -1.88 |
| 93.7 | A | 29, -1.57 |
| 95.0 | A | 43, -2.37 |
| 97.7 | A | 43, -2.42 |
| 101.8 | A | 57, -3.36 |
| 102.7 | A | 52, -3.14 |
| 105.2 | A | 55, -3.34 |
| 107.2 | A | 50, -3.15 |
| 109.1 | A | 42, -2.82 |
| 111.3 | A | 53, -3.46 |
| 112.9 | A | 42, -2.80* |
| 113.5 | A | 51, -3.34* |
| 115.7 | A | 51, -3.65 |
| 116.0 | A | 49, -3.11 |
| 119.0 | A | 36, -2.59 |
| 119.8 | A | 63, -4.60 |
| 122.0 | A | 63, -4.25 |
| 125.0 | A | 66, -4.64 |
| 127.4 | A | 63, -4.59 |
| 131.5 | A | 63, -5.04 |
| 133.7 | A | 72, -5.47 |
| 136.0 | A | 73, -5.51 |
| 137.1 | A | 69, -5.42 |
| 139.6 | A | 64, -5.16 |
| 141.5 | A | 73, -5.86 |
| 143.8 | A | 69, -5.88 |
| 147.3 | A | 84, -7.19 |
| 148.9 | A | 69, -5.73 |
| 150.1 | A | 86, -7.54 |
| 151.1 | A | 69, -5.71 |
| 159.5 | A | 64, -5.97 |
| 167.0 | A | 63, -6.30 |
| 173.2 | A | 74, -7.49 |
| 178.9 | A | 56, -6.46 |
| 184.4 | A | 12, -1.21 |
| 191.0 | A | 49, -4.33 |
| 200.6 | A | 15, -1.66 |
| 202.4 | A | 18, -1.99 |
| 207.6 | A | 9, -1.08 |
| 224.6 | A | 16, -2.06 |
| 227.9 | A | 14, -2.04 |
| 240.7 | A | 20, -2.86 |
| 251.4 | A | 24, -3.63 |
| 278.6 | A | 91, -14.69 |
| 284.3 | A | 95, -15.47 |
| 284.8 | A | 94, -15.24 |
| 291.2 | A | 82, -13.71 |
| 294.0 | A | 81, -13.49* |
| 295.4 | A | 90, -15.22* |
| 301.4 | A | 89, -15.20 |
| 305.8 | A | 83, -14.15 |
| 307.5 | A | 97, -17.44 |
| 311.2 | A | 86, -15.59 |
| 317.8 | A | 92, -16.38 |
| 319.8 | A | 82, -14.46 |
| 321.0 | A | 96, -17.91 |
| 330.8 | A | 97, -18.38 |
| 338.4 | A | 93, -17.99 |
| 342.6 | A | 96, -18.83 |
| 358.8 | A | 78, -16.06 |
| 362.8 | A | 81, -16.82 |
| 367.9 | A | 79, -16.75 |
| 373.9 | A | 80, -17.16 |
| 378.7 | A | 79, -17.10 |
| 383.6 | A | 78, -17.26 |
| 389.4 | A | 80, -18.00 |
| 391.1 | A | 78, -16.63* |
| 394.4 | A | 90, -22.28* |
| 395.8 | A | 87, -18.48 |
| 416.8 | A | 98, -23.42 |
| 544.6 | A | 77, -24.50 |
| 549.8 | A | 78, -24.87 |
| 558.6 | A | 78, -25.27 |
| 722.2 | A | 78, -32.14 |
| 726.1 | A | 79, -32.39 |
| 726.7 | A | 78, -32.23 |
| 734.0 | A | 79, -32.97 |
| 739.9 | A | 79, -33.12 |
| 742.7 | A | 79, -33.14 |
| 778.0 | A | 78, -35.90 |
| 786.6 | A | 79, -33.40* |
| 789.1 | A | 78, -34.02 |
| 793.1 | A | 94, -44.83* |
| 806.9 | A | 67, -30.78 |
| 809.1 | A | 65, -31.31* |
| 814.9 | A | 68, -33.57* |
| 817.3 | A | 68, -31.56 |
| 819.5 | A | 71, -29.75* |
| 826.0 | A | 94, -47.40* |
| 829.3 | A | 98, -45.61* |
| 834.4 | A | 94, -45.73 |
| 838.5 | A | 97, -43.86 |
| 847.9 | A | 74, -33.98 |
| 902.5 | A | 100, -51.54 |
| 984.8 | A | 55, -30.44 |
| 999.0 | A | 54, -30.31 |
| 1000.0 | A | 55, -30.51 |

For a small change of mass, or a mode that the element dominates, and unless the mode mixes with a near one of its own symmetry, a shift is close to ω[√(1 − s(1 − m/m′)) − 1], where m and m′ are the two masses and s is the element's share of the kinetic energy. That is exact for a diatomic molecule, and for any mode to first order in the change of mass. For the mode at 903 cm⁻¹ (A) with ¹⁸O that is 902.5 × [√(1 − 0.998 × 0.1111) − 1] = -51.52 cm⁻¹, against -51.54 from the whole matrix. The shifts are harmonic, and leave out the change of volume and the disorder of a mixture of isotopes.

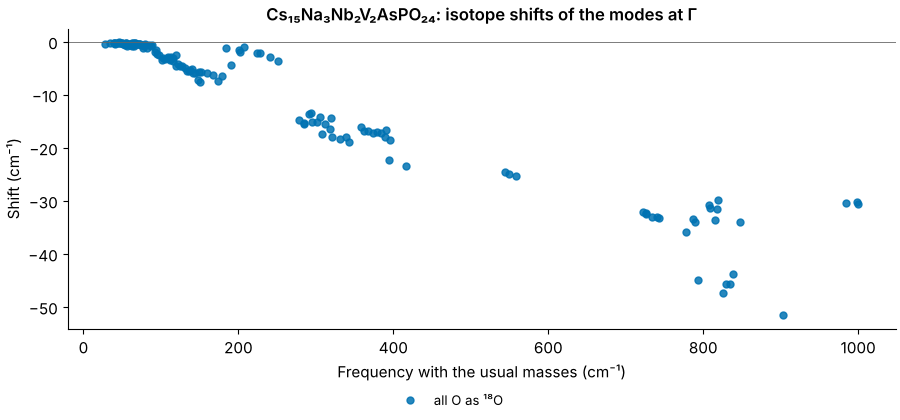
How far each real mode at Γ of ordering F2-16 (P1) moves when all atoms of one element are given another isotope's mass.

## Ordering F2-38 (P1)

It stands for 25% of the polymorph at 300 K. Its modes are its own, so what follows isn't averaged with other orderings.

The modes are from r²SCAN+rVV10, in our DFT code.

Changing an isotope changes the masses and leaves the force constants alone, so the shifts show which atoms each line belongs to. The dynamical matrix was built again from the force constants that were calculated for the vibrations at Γ, with each of the elements below in turn given another mass, and modes were paired by the overlap of their eigenvectors. A star marks a pair whose squared overlap is under 0.7, where the new mass mixes neighbouring modes and the shift means little. The masses are physical constants.

| Element | Usual mass (amu) | Substituted mass (amu) |
| --- | --- | --- |
| O | 15.999 | 17.999 |

| cm⁻¹ | Symmetry | O's share (%), and shift with ¹⁸O (cm⁻¹) |
| --- | --- | --- |
| 28.3 | A | 19, -0.35 |
| 29.0 | A | 16, -0.30 |
| 31.6 | A | 32, -0.62 |
| 34.1 | A | 30, -0.61 |
| 35.8 | A | 15, -0.33 |
| 38.4 | A | 22, -0.51 |
| 40.7 | A | 13, -0.35 |
| 41.4 | A | 10, -0.17* |
| 41.6 | A | 21, -0.61* |
| 44.7 | A | 12, -0.34 |
| 45.1 | A | 12, -0.32 |
| 46.7 | A | 14, -0.42 |
| 47.8 | A | 18, -0.55 |
| 50.1 | A | 9, -0.29 |
| 51.2 | A | 14, -0.44 |
| 52.1 | A | 10, -0.32 |
| 52.6 | A | 14, -0.47 |
| 53.1 | A | 13, -0.41 |
| 54.0 | A | 8, -0.27 |
| 55.9 | A | 12, -0.39 |
| 56.7 | A | 10, -0.34 |
| 57.4 | A | 8, -0.29 |
| 59.3 | A | 6, -0.21 |
| 60.7 | A | 12, -0.46 |
| 61.1 | A | 8, -0.34 |
| 61.7 | A | 12, -0.41 |
| 62.4 | A | 9, -0.34 |
| 64.4 | A | 13, -0.51 |
| 66.1 | A | 5, -0.20 |
| 66.8 | A | 14, -0.59 |
| 68.7 | A | 10, -0.43 |
| 70.0 | A | 14, -0.69 |
| 71.1 | A | 21, -0.89 |
| 71.6 | A | 8, -0.40 |
| 72.2 | A | 20, -0.84 |
| 73.1 | A | 11, -0.48 |
| 74.3 | A | 12, -0.51 |
| 75.3 | A | 17, -0.82 |
| 78.0 | A | 30, -1.40 |
| 78.5 | A | 21, -0.98 |
| 79.0 | A | 12, -0.55 |
| 80.2 | A | 32, -1.42 |
| 84.1 | A | 25, -1.11 |
| 85.0 | A | 11, -0.53 |
| 87.1 | A | 13, -0.81 |
| 89.3 | A | 33, -1.73 |
| 90.0 | A | 17, -0.74 |
| 92.9 | A | 44, -2.50 |
| 96.4 | A | 40, -2.44 |
| 98.7 | A | 46, -2.65 |
| 99.9 | A | 49, -2.81 |
| 102.9 | A | 54, -3.31 |
| 106.6 | A | 41, -2.68* |
| 107.4 | A | 52, -3.38* |
| 110.0 | A | 49, -3.15 |
| 111.2 | A | 40, -2.43* |
| 112.6 | A | 60, -4.35* |
| 113.5 | A | 64, -3.93 |
| 115.0 | A | 56, -3.61 |
| 116.9 | A | 53, -3.57 |
| 119.0 | A | 47, -3.24 |
| 119.7 | A | 70, -4.94 |
| 122.2 | A | 62, -4.22 |
| 126.3 | A | 52, -4.01 |
| 127.9 | A | 51, -3.70 |
| 130.2 | A | 55, -4.01 |
| 132.2 | A | 64, -4.82 |
| 139.9 | A | 72, -5.74 |
| 142.6 | A | 61, -5.15 |
| 143.6 | A | 55, -4.82 |
| 147.7 | A | 82, -6.61 |
| 151.3 | A | 73, -6.56 |
| 154.0 | A | 79, -6.91 |
| 158.7 | A | 66, -5.87 |
| 166.5 | A | 75, -7.41 |
| 169.0 | A | 87, -8.49 |
| 172.0 | A | 82, -8.13 |
| 179.9 | A | 66, -6.74 |
| 188.6 | A | 21, -2.02 |
| 202.7 | A | 13, -1.43 |
| 211.7 | A | 18, -2.12 |
| 217.2 | A | 18, -2.32 |
| 223.3 | A | 15, -1.96 |
| 230.4 | A | 11, -1.63 |
| 244.2 | A | 18, -2.73 |
| 248.3 | A | 27, -3.87 |
| 258.2 | A | 33, -5.91 |
| 275.6 | A | 92, -14.22 |
| 278.7 | A | 93, -14.70 |
| 282.6 | A | 86, -13.90 |
| 289.6 | A | 82, -13.58 |
| 296.2 | A | 82, -13.87 |
| 301.1 | A | 83, -14.33 |
| 304.0 | A | 91, -15.61 |
| 306.4 | A | 83, -14.40 |
| 312.1 | A | 89, -15.99 |
| 315.1 | A | 95, -16.97 |
| 319.7 | A | 80, -14.33 |
| 322.5 | A | 97, -17.89 |
| 325.3 | A | 80, -15.46* |
| 328.6 | A | 96, -17.51* |
| 331.2 | A | 95, -17.49 |
| 339.5 | A | 98, -18.92 |
| 352.0 | A | 78, -15.78 |
| 361.7 | A | 81, -16.72 |
| 367.5 | A | 78, -16.48 |
| 372.6 | A | 78, -16.80 |
| 376.5 | A | 78, -16.98 |
| 381.0 | A | 77, -16.87 |
| 383.4 | A | 78, -17.47 |
| 390.3 | A | 83, -17.59* |
| 391.8 | A | 95, -21.93* |
| 406.4 | A | 76, -17.50 |
| 415.7 | A | 99, -23.40 |
| 541.1 | A | 77, -24.15 |
| 548.9 | A | 76, -24.39 |
| 564.5 | A | 77, -25.15 |
| 722.3 | A | 79, -32.23 |
| 732.1 | A | 79, -32.74 |
| 733.2 | A | 79, -32.79 |
| 739.3 | A | 79, -33.14 |
| 740.2 | A | 79, -33.38 |
| 755.4 | A | 80, -34.26 |
| 780.5 | A | 81, -37.17 |
| 787.7 | A | 81, -36.53 |
| 796.3 | A | 71, -28.88 |
| 797.8 | A | 84, -40.31* |
| 802.8 | A | 66, -30.36 |
| 805.6 | A | 67, -31.34* |
| 813.6 | A | 82, -36.80 |
| 817.0 | A | 66, -28.68* |
| 821.4 | A | 69, -35.19* |
| 830.0 | A | 99, -48.32 |
| 830.8 | A | 97, -46.72 |
| 835.3 | A | 94, -43.70* |
| 837.9 | A | 94, -43.73* |
| 848.6 | A | 77, -34.59 |
| 906.0 | A | 99, -51.57 |
| 983.9 | A | 56, -30.61 |
| 998.4 | A | 54, -30.25 |
| 1013.6 | A | 57, -32.02 |

For a small change of mass, or a mode that the element dominates, and unless the mode mixes with a near one of its own symmetry, a shift is close to ω[√(1 − s(1 − m/m′)) − 1], where m and m′ are the two masses and s is the element's share of the kinetic energy. That is exact for a diatomic molecule, and for any mode to first order in the change of mass. For the mode at 906 cm⁻¹ (A) with ¹⁸O that is 906.0 × [√(1 − 0.994 × 0.1111) − 1] = -51.53 cm⁻¹, against -51.57 from the whole matrix. The shifts are harmonic, and leave out the change of volume and the disorder of a mixture of isotopes.

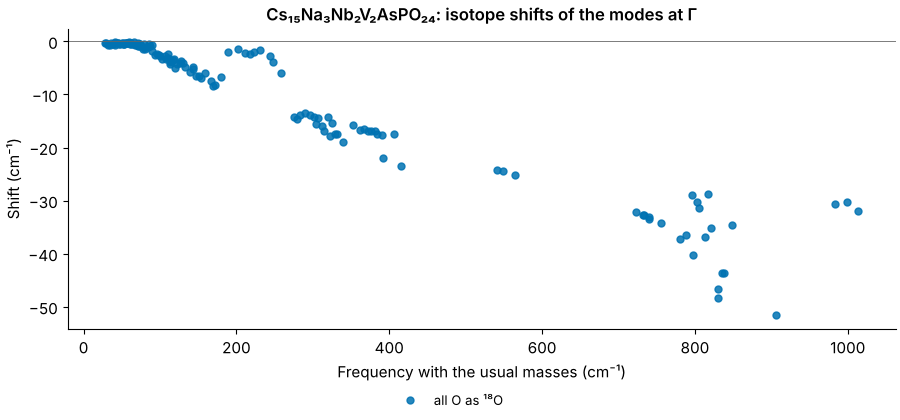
How far each real mode at Γ of ordering F2-38 (P1) moves when all atoms of one element are given another isotope's mass.
